# Bound pairs of defects: Rb3Cu2SeBr3, polymorph S1

The nominal charges in Rb3Cu2SeBr3 are Rb +1, Cu +1, Se -2 and Br -1.

Defects of opposite charge attract, and two antisites that undo each other can sit side by side. So the cheapest neutral exchanges or pairs of vacancies were put in one cell and relaxed, the first on its chosen site and the second on the nearest site of its kind. A vacancy near its own interstitial wasn't tried. Such a pair may heal, but where it doesn't it can be much cheaper than the two apart. Such a cell is neutral, but its dipole still meets its images. That is taken away as for two point charges, of the size that the two have when apart, in the static permittivity, and half of it joins the error bar, taken at their nominal charges if those are larger.

The supercell of 72 atoms, the settings of VASP's r²SCAN+rVV10, the formation energy and the crystal's chemical potentials are those of the native point defects. There the perfect cell's energy was −1018.5492 eV, and HSE06's band edges gave E_v = −0.746 eV and a gap of 1.86 eV.

## The Br vacancy with the Rb vacancy

The two sites are 3.32 Å apart in the perfect crystal. VASP printed this energy after each step of the relaxation, in eV, and then these last iterations.

```
   1 F= -.98593392E+03 E0= -.98593392E+03  d E =-.652729E-14
   1 F= -.98616718E+03 E0= -.98616718E+03  d E =-.986167E+03
   2 F= -.98631320E+03 E0= -.98631320E+03  d E =-.986313E+03
   3 F= -.98633690E+03 E0= -.98633690E+03  d E =-.986337E+03
   4 F= -.98638113E+03 E0= -.98638113E+03  d E =-.986381E+03
   5 F= -.98638795E+03 E0= -.98638795E+03  d E =-.986388E+03
   6 F= -.98639548E+03 E0= -.98639548E+03  d E =-.986395E+03
   7 F= -.98639857E+03 E0= -.98639857E+03  d E =-.986399E+03
   8 F= -.98640084E+03 E0= -.98640084E+03  d E =-.986401E+03
   9 F= -.98640331E+03 E0= -.98640331E+03  d E =-.986403E+03
  10 F= -.98640684E+03 E0= -.98640684E+03  d E =-.986407E+03
  11 F= -.98640870E+03 E0= -.98640870E+03  d E =-.986409E+03
  12 F= -.98640972E+03 E0= -.98640972E+03  d E =-.986410E+03
  13 F= -.98640987E+03 E0= -.98640987E+03  d E =-.986410E+03
  14 F= -.98641183E+03 E0= -.98641183E+03  d E =-.986412E+03
  15 F= -.98641254E+03 E0= -.98641254E+03  d E =-.986413E+03
  16 F= -.98641307E+03 E0= -.98641307E+03  d E =-.986413E+03
  17 F= -.98641360E+03 E0= -.98641360E+03  d E =-.986414E+03
  18 F= -.98641335E+03 E0= -.98641335E+03  d E =-.986413E+03
   1 F= -.98641398E+03 E0= -.98641398E+03  d E =-.216430E-20

       N       E                     dE             d eps       ncg     rms          rms(c)
DAV:   1    -0.986435430618E+03   -0.98644E+03   -0.10645E+00   784   0.301E+00    0.142E+00
DAV:   2    -0.986420527598E+03    0.14903E-01   -0.12792E-01   856   0.333E+00    0.601E-01
DAV:   3    -0.986415077409E+03    0.54502E-02   -0.43184E-02   800   0.254E+00    0.342E-01
DAV:   4    -0.986413946309E+03    0.11311E-02   -0.20195E-02   848   0.181E+00    0.166E-01
DAV:   5    -0.986413975345E+03   -0.29036E-04   -0.53528E-03   856   0.615E-01    0.941E-02
DAV:   6    -0.986413980961E+03   -0.56157E-05   -0.10539E-03   632   0.289E-01
   1 F= -.98641398E+03 E0= -.98641398E+03  d E =-.216430E-20

  free  energy   TOTEN  =      -986.41398096 eV
  energy  without entropy=     -986.41398096  energy(sigma->0) =     -986.41398096
```

With the other k-point the same atoms gave this.

```
   1 F= -.98723630E+03 E0= -.98723630E+03  d E =-.123526E-19
```

Among the native defects, the two relaxed states gave these values.

| State | E_defect − E_perfect (eV) | Far atoms' constant (V) | E_corr (eV) | E_f against the pure elements, at E_F = 0 (eV) |
|---|---|---|---|---|
| Br vacancy at +1 | 15.904 | 0.156 | −0.366 | 1.73 |
| Rb vacancy at −1 | 17.023 | −0.003 | −0.213 | 3.92 |

The pair's cell lies −986.4140 − (−1018.5492) = 32.135 eV from the perfect one, and its largest force ended at 0.043 eV/Å. The relaxation and the second sampling of k took 25 min of wall time on 16 CPU cores. Far apart the two are cheapest at charges +1 and −1, where they cost (15.904) + (−0.366) + (17.023) + (−0.213) = 32.348 eV, counting each one's difference and its correction. Two such point charges attract by 0.677 eV among their images and by 0.741 eV alone, so −0.064 eV is added to the pair's cell. Their binding energy is 32.348 − (32.071) = 0.28 ± 0.37 eV, where a positive value means that they attract. The error bar covers the k-points, the corrections and the three relaxations, and leaves out strain between images and the functional. With the removed atoms returned to their reservoirs, the pair costs 1.49 eV when Br-rich and 1.49 eV when Br-poor.

## The Cu-on-Rb antisite with the Rb-on-Cu antisite

The two sites are 5.17 Å apart in the perfect crystal. VASP printed this energy after each step of the relaxation, in eV, and then these last iterations.

```
   1 F= -.10057494E+04 E0= -.10057494E+04  d E =-.792680E-25
   1 F= -.10087524E+04 E0= -.10087524E+04  d E =-.100875E+04
   2 F= -.10107234E+04 E0= -.10107234E+04  d E =-.101072E+04
   3 F= -.10121336E+04 E0= -.10121336E+04  d E =-.101213E+04
   4 F= -.10131727E+04 E0= -.10131727E+04  d E =-.101317E+04
   5 F= -.10139611E+04 E0= -.10139611E+04  d E =-.101396E+04
   6 F= -.10145379E+04 E0= -.10145379E+04  d E =-.101454E+04
   7 F= -.10148570E+04 E0= -.10148570E+04  d E =-.101486E+04
   8 F= -.10151919E+04 E0= -.10151919E+04  d E =-.101519E+04
   9 F= -.10153728E+04 E0= -.10153728E+04  d E =-.101537E+04
  10 F= -.10154825E+04 E0= -.10154825E+04  d E =-.101548E+04
  11 F= -.10155706E+04 E0= -.10155706E+04  d E =-.101557E+04
  12 F= -.10156525E+04 E0= -.10156525E+04  d E =-.101565E+04
  13 F= -.10157110E+04 E0= -.10157110E+04  d E =-.101571E+04
  14 F= -.10157588E+04 E0= -.10157588E+04  d E =-.101576E+04
  15 F= -.10158066E+04 E0= -.10158066E+04  d E =-.101581E+04
  16 F= -.10158552E+04 E0= -.10158552E+04  d E =-.101586E+04
  17 F= -.10159441E+04 E0= -.10159441E+04  d E =-.101594E+04
  18 F= -.10159984E+04 E0= -.10159984E+04  d E =-.101600E+04
  19 F= -.10160599E+04 E0= -.10160599E+04  d E =-.101606E+04
  20 F= -.10161376E+04 E0= -.10161376E+04  d E =-.101614E+04
  21 F= -.10162068E+04 E0= -.10162068E+04  d E =-.101621E+04
  22 F= -.10162605E+04 E0= -.10162605E+04  d E =-.101626E+04
  23 F= -.10163122E+04 E0= -.10163122E+04  d E =-.101631E+04
  24 F= -.10163592E+04 E0= -.10163592E+04  d E =-.101636E+04
  25 F= -.10163950E+04 E0= -.10163950E+04  d E =-.101640E+04
  26 F= -.10164297E+04 E0= -.10164297E+04  d E =-.101643E+04
  27 F= -.10164506E+04 E0= -.10164506E+04  d E =-.101645E+04
  28 F= -.10164773E+04 E0= -.10164773E+04  d E =-.101648E+04
  29 F= -.10165008E+04 E0= -.10165008E+04  d E =-.101650E+04
  30 F= -.10165198E+04 E0= -.10165198E+04  d E =-.101652E+04
  31 F= -.10165405E+04 E0= -.10165405E+04  d E =-.101654E+04
  32 F= -.10165613E+04 E0= -.10165613E+04  d E =-.101656E+04
  33 F= -.10165825E+04 E0= -.10165825E+04  d E =-.101658E+04
  34 F= -.10165997E+04 E0= -.10165997E+04  d E =-.101660E+04
  35 F= -.10166116E+04 E0= -.10166116E+04  d E =-.101661E+04
  36 F= -.10166199E+04 E0= -.10166199E+04  d E =-.101662E+04
  37 F= -.10166239E+04 E0= -.10166239E+04  d E =-.101662E+04
  38 F= -.10166296E+04 E0= -.10166296E+04  d E =-.101663E+04
  39 F= -.10166340E+04 E0= -.10166340E+04  d E =-.101663E+04
  40 F= -.10166370E+04 E0= -.10166370E+04  d E =-.101664E+04
  41 F= -.10166407E+04 E0= -.10166407E+04  d E =-.101664E+04
  42 F= -.10166427E+04 E0= -.10166427E+04  d E =-.101664E+04
  43 F= -.10166469E+04 E0= -.10166469E+04  d E =-.101665E+04
  44 F= -.10166486E+04 E0= -.10166486E+04  d E =-.101665E+04
  45 F= -.10166520E+04 E0= -.10166520E+04  d E =-.101665E+04
  46 F= -.10166539E+04 E0= -.10166539E+04  d E =-.101665E+04
   1 F= -.10166562E+04 E0= -.10166562E+04  d E =-.199963E-11
   1 F= -.10166589E+04 E0= -.10166589E+04  d E =-.211484E-19

       N       E                     dE             d eps       ncg     rms          rms(c)
...
DAV:  11    -0.101666157456E+04    0.73539E-03   -0.29052E-02   712   0.130E+00    0.289E-01
DAV:  12    -0.101665934150E+04    0.22331E-02   -0.13072E-02   760   0.152E+00    0.143E-01
DAV:  13    -0.101665853156E+04    0.80994E-03   -0.85354E-03   888   0.905E-01    0.107E-01
DAV:  14    -0.101665886357E+04   -0.33201E-03   -0.89601E-03   744   0.481E-01    0.938E-02
DAV:  15    -0.101665901086E+04   -0.14729E-03   -0.21248E-03   656   0.151E-01    0.924E-02
DAV:  16    -0.101665894813E+04    0.62725E-04   -0.10453E-04   328   0.157E-01
   1 F= -.10166589E+04 E0= -.10166589E+04  d E =-.211484E-19

  free  energy   TOTEN  =     -1016.65894813 eV
  energy  without entropy=    -1016.65894813  energy(sigma->0) =    -1016.65894813
```

With the other k-point the same atoms gave this.

```
   1 F= -.10172751E+04 E0= -.10172751E+04  d E =-.170524E-13
```

Among the native defects, the two relaxed states gave these values.

| State | E_defect − E_perfect (eV) | Far atoms' constant (V) | E_corr (eV) | E_f against the pure elements, at E_F = 0 (eV) |
|---|---|---|---|---|
| Cu-on-Rb antisite at 0 | 7.009 | 0.000 | 0.000 | 3.91 |
| Rb-on-Cu antisite at 0 | −4.682 | 0.000 | 0.000 | −1.58 |

The pair's cell lies −1016.6590 − (−1018.5492) = 1.890 eV from the perfect one, and its largest force ended at 0.098 eV/Å. The relaxation and the second sampling of k took 75 min of wall time on 16 CPU cores. Far apart the two are cheapest at charges 0 and 0, where they cost (7.009) + (0.000) + (−4.682) + (0.000) = 2.327 eV, counting each one's difference and its correction. Their binding energy is 2.327 − (1.890) = 0.44 ± 0.05 eV, where a positive value means that they attract. The error bar covers the k-points, the corrections and the three relaxations, and leaves out strain between images and the functional. An exchange adds and removes nothing, so the pair costs 1.89 eV under any conditions.

## The Br vacancy with the Cu vacancy

The two sites are 2.45 Å apart in the perfect crystal. VASP printed this energy after each step of the relaxation, in eV, and then these last iterations.

```
   1 F= -.99202544E+03 E0= -.99202544E+03  d E =-.380634E-17
   1 F= -.99216524E+03 E0= -.99216524E+03  d E =-.992165E+03
   2 F= -.99227931E+03 E0= -.99227931E+03  d E =-.992279E+03
   3 F= -.99229789E+03 E0= -.99229789E+03  d E =-.992298E+03
   4 F= -.99232740E+03 E0= -.99232740E+03  d E =-.992327E+03
   5 F= -.99233223E+03 E0= -.99233223E+03  d E =-.992332E+03
   6 F= -.99234170E+03 E0= -.99234170E+03  d E =-.992342E+03
   7 F= -.99234700E+03 E0= -.99234700E+03  d E =-.992347E+03
   8 F= -.99235043E+03 E0= -.99235043E+03  d E =-.992350E+03
   9 F= -.99235202E+03 E0= -.99235202E+03  d E =-.992352E+03
  10 F= -.99235455E+03 E0= -.99235455E+03  d E =-.992355E+03
  11 F= -.99235606E+03 E0= -.99235606E+03  d E =-.992356E+03
  12 F= -.99235554E+03 E0= -.99235554E+03  d E =-.992356E+03
  13 F= -.99235788E+03 E0= -.99235788E+03  d E =-.992358E+03
  14 F= -.99235830E+03 E0= -.99235830E+03  d E =-.992358E+03
   1 F= -.99235878E+03 E0= -.99235878E+03  d E =-.116651E-11
   1 F= -.99233735E+03 E0= -.99233735E+03  d E =-.107302E-16
   1 F= -.99235837E+03 E0= -.99235837E+03  d E =-.190735E-15

       N       E                     dE             d eps       ncg     rms          rms(c)
...
DAV:  21    -0.992361462927E+03    0.75122E-03   -0.46603E-04   488   0.157E-01    0.755E-02
DAV:  22    -0.992360239416E+03    0.12235E-02   -0.36872E-04   424   0.336E-01    0.586E-02
DAV:  23    -0.992358708762E+03    0.15307E-02   -0.22214E-03   816   0.536E-01    0.598E-02
DAV:  24    -0.992358204420E+03    0.50434E-03   -0.28865E-03   720   0.368E-01    0.722E-02
DAV:  25    -0.992358411373E+03   -0.20695E-03   -0.28896E-03   600   0.103E-01    0.450E-02
DAV:  26    -0.992358368826E+03    0.42546E-04   -0.38330E-05   320   0.761E-02
   1 F= -.99235837E+03 E0= -.99235837E+03  d E =-.190735E-15

  free  energy   TOTEN  =      -992.35836883 eV
  energy  without entropy=     -992.35836883  energy(sigma->0) =     -992.35836883
```

With the other k-point the same atoms gave this.

```
   1 F= -.99313320E+03 E0= -.99313320E+03  d E =-.126935E-24
```

Among the native defects, the two relaxed states gave these values.

| State | E_defect − E_perfect (eV) | Far atoms' constant (V) | E_corr (eV) | E_f against the pure elements, at E_F = 0 (eV) |
|---|---|---|---|---|
| Br vacancy at +1 | 15.904 | 0.156 | −0.366 | 1.73 |
| Cu vacancy at −1 | 11.515 | 0.031 | −0.179 | 1.54 |

The pair's cell lies −992.3584 − (−1018.5492) = 26.191 eV from the perfect one, and its largest force ended at 0.039 eV/Å. The relaxation and the second sampling of k took 25 min of wall time on 16 CPU cores. Far apart the two are cheapest at charges +1 and −1, where they cost (15.904) + (−0.366) + (11.515) + (−0.179) = 26.874 eV, counting each one's difference and its correction. Two such point charges attract by 0.819 eV among their images and by 0.923 eV alone, so −0.104 eV is added to the pair's cell. Their binding energy is 26.874 − (26.087) = 0.79 ± 0.36 eV, where a positive value means that they attract. The error bar covers the k-points, the corrections and the three relaxations, and leaves out strain between images and the functional. With the removed atoms returned to their reservoirs, the pair costs 1.79 eV when Br-rich and 0.89 eV when Br-poor.

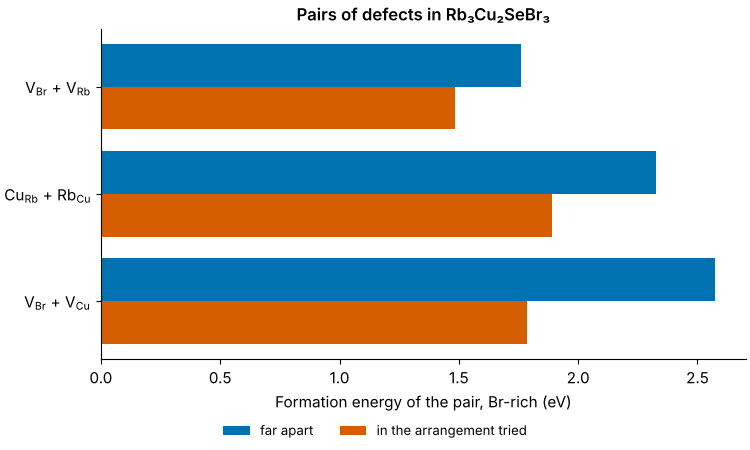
Each neutral pair's formation energy with its two defects far apart, and with the second on the nearest site of its kind to the first one's chosen site, which needn't be the closest pair in the crystal. The difference is their binding energy. A subscript is the site. The condition matters only to a pair of vacancies.

One arrangement of each pair was tried: the first defect on its chosen site, and the second on the nearest to that, which needn't be its own best. Another may bind more strongly.
